# Photoelasticity: KRbV3AgO9, polymorph F1

The nominal charges in KRbV3AgO9 are K +1, Rb +1, V +5, Ag +1 and O -2.

## Ordering F1-1 (C2/c)

It stands for 81% of the polymorph at 300 K. Its modes are its own, so what follows isn't averaged with other orderings.

The modes are from r²SCAN+rVV10, and the response to a field from r²SCAN, in our DFT code.

A strain changes the refractive indices. The photoelastic tensor p is the slope of the inverse of ε∞ against the strain.

The relaxed cell was strained in each of the six ways, in both senses, with the atoms held at their fractional places. The stress in GPa, positive in tension, and the forces in eV/Å are from r²SCAN+rVV10 on a mesh of 3×3×3 k-points. ε∞ is from r²SCAN on a mesh of 2×2×2. Shears are engineering strains, and tensors are listed as xx, yy, zz, yz, xz and xy. Our DFT code returned:

```
strain xx +1%
stress 1.5723 0.7623 0.9880 0.0000 -0.0993 0.0000
ε∞ 3.582195 3.702096 3.879176 0.000000 -0.032657 0.000000
O1 0.01951 0.06188 -0.02519
O2 0.00120 0.05549 0.01436
O3 -0.02894 -0.06674 0.01555
O4 -0.00120 -0.05549 -0.01436
O5 0.14942 -0.02985 -0.02619
O6 -0.18291 -0.01237 0.02404
O7 -0.14942 0.02985 0.02619
O8 0.14355 0.01494 -0.02531
O9 -0.15179 0.00120 0.14859
O10 0.16781 -0.01117 -0.15242
O11 0.15179 -0.00120 -0.14859
O12 -0.19570 0.00560 0.18336
O13 -0.00120 0.05549 -0.01436
O14 -0.01951 0.06188 0.02519
O15 0.00120 -0.05549 0.01436
O16 0.02894 -0.06674 -0.01555
O17 0.18291 -0.01237 -0.02404
O18 -0.14942 -0.02985 0.02619
O19 -0.14355 0.01494 0.02531
O20 0.14942 0.02985 -0.02619
O21 -0.16781 -0.01117 0.15242
O22 0.15179 0.00120 -0.14859
O23 0.19570 0.00560 -0.18336
O24 -0.15179 -0.00120 0.14859
O25 0.02894 0.06674 -0.01555
O26 -0.02894 0.06674 0.01555
O27 -0.01951 -0.06188 0.02519
O28 0.01951 -0.06188 -0.02519
O29 0.14355 -0.01494 -0.02531
O30 -0.14355 -0.01494 0.02531
O31 -0.18291 0.01237 0.02404
O32 0.18291 0.01237 -0.02404
O33 -0.19570 -0.00560 0.18336
O34 0.19570 -0.00560 -0.18336
O35 0.16781 0.01117 -0.15242
O36 -0.16781 0.01117 0.15242
K1 0.00000 -0.00911 0.00000
K2 0.00000 0.01763 0.00000
K3 0.00000 -0.01763 0.00000
K4 0.00000 0.00911 0.00000
V1 -0.00892 0.10811 -0.09894
V2 0.02832 0.12496 0.14843
V3 -0.01738 -0.12541 0.15287
V4 -0.02832 -0.12496 -0.14843
V5 -0.02832 0.12496 -0.14843
V6 0.00892 0.10811 0.09894
V7 0.02832 -0.12496 0.14843
V8 0.01738 -0.12541 -0.15287
V9 0.01738 0.12541 -0.15287
V10 -0.01738 0.12541 0.15287
V11 0.00892 -0.10811 0.09894
V12 -0.00892 -0.10811 -0.09894
Rb1 0.00835 -0.00215 0.00105
Rb2 -0.00835 0.00215 -0.00105
Rb3 0.00835 0.00215 0.00105
Rb4 -0.00835 -0.00215 -0.00105
Ag1 0.00943 -0.01311 -0.00391
Ag2 -0.00943 0.01311 0.00391
Ag3 -0.00943 -0.01311 0.00391
Ag4 0.00943 0.01311 -0.00391

strain xx -1%
stress -1.6553 -0.8073 -1.0549 0.0000 0.0994 0.0000
ε∞ 3.577660 3.758333 3.911400 0.000000 -0.044591 0.000000
O1 -0.01566 -0.05745 0.01722
O2 0.00064 -0.04779 -0.00708
O3 0.02290 0.05972 -0.00890
O4 -0.00064 0.04779 0.00708
O5 -0.17099 0.04163 0.02474
O6 0.20458 0.02201 -0.02327
O7 0.17099 -0.04163 -0.02474
O8 -0.16693 -0.02110 0.02640
O9 0.14875 -0.00855 -0.14804
O10 -0.16773 0.00641 0.16129
O11 -0.14875 0.00855 0.14804
O12 0.19938 0.00034 -0.19187
O13 -0.00064 -0.04779 0.00708
O14 0.01566 -0.05745 -0.01722
O15 0.00064 0.04779 -0.00708
O16 -0.02290 0.05972 0.00890
O17 -0.20458 0.02201 0.02327
O18 0.17099 0.04163 -0.02474
O19 0.16693 -0.02110 -0.02640
O20 -0.17099 -0.04163 0.02474
O21 0.16773 0.00641 -0.16129
O22 -0.14875 -0.00855 0.14804
O23 -0.19938 0.00034 0.19187
O24 0.14875 0.00855 -0.14804
O25 -0.02290 -0.05972 0.00890
O26 0.02290 -0.05972 -0.00890
O27 0.01566 0.05745 -0.01722
O28 -0.01566 0.05745 0.01722
O29 -0.16693 0.02110 0.02640
O30 0.16693 0.02110 -0.02640
O31 0.20458 -0.02201 -0.02327
O32 -0.20458 -0.02201 0.02327
O33 0.19938 -0.00034 -0.19187
O34 -0.19938 -0.00034 0.19187
O35 -0.16773 -0.00641 0.16129
O36 0.16773 -0.00641 -0.16129
K1 0.00000 0.00629 0.00000
K2 0.00000 -0.01703 0.00000
K3 0.00000 0.01703 0.00000
K4 0.00000 -0.00629 0.00000
V1 0.02748 -0.12306 0.10469
V2 -0.04955 -0.13690 -0.16668
V3 0.00112 0.13204 -0.16539
V4 0.04955 0.13690 0.16668
V5 0.04955 -0.13690 0.16668
V6 -0.02748 -0.12306 -0.10469
V7 -0.04955 0.13690 -0.16668
V8 -0.00112 0.13204 0.16539
V9 -0.00112 -0.13204 0.16539
V10 0.00112 -0.13204 -0.16539
V11 -0.02748 0.12306 -0.10469
V12 0.02748 0.12306 0.10469
Rb1 -0.00669 0.00400 0.00034
Rb2 0.00669 -0.00400 -0.00034
Rb3 -0.00669 -0.00400 0.00034
Rb4 0.00669 0.00400 -0.00034
Ag1 -0.00817 0.01342 0.00384
Ag2 0.00817 -0.01342 -0.00384
Ag3 0.00817 0.01342 -0.00384
Ag4 -0.00817 -0.01342 0.00384

strain yy +1%
stress 0.7611 2.3966 0.8249 0.0000 -0.0548 0.0000
ε∞ 3.567249 3.739599 3.878643 0.000000 -0.024539 0.000000
O1 0.06641 0.45057 -0.16239
O2 -0.00321 0.51090 0.15743
O3 -0.06490 -0.53696 0.15249
O4 0.00321 -0.51090 -0.15743
O5 0.04624 0.03919 -0.06839
O6 -0.03473 0.04883 0.06653
O7 -0.04624 -0.03919 0.06839
O8 0.02733 -0.03910 -0.05867
O9 -0.02823 0.02858 0.04466
O10 0.03111 0.02255 -0.03410
O11 0.02823 -0.02858 -0.04466
O12 -0.02976 -0.01767 0.04904
O13 0.00321 0.51090 -0.15743
O14 -0.06641 0.45057 0.16239
O15 -0.00321 -0.51090 0.15743
O16 0.06490 -0.53696 -0.15249
O17 0.03473 0.04883 -0.06653
O18 -0.04624 0.03919 0.06839
O19 -0.02733 -0.03910 0.05867
O20 0.04624 -0.03919 -0.06839
O21 -0.03111 0.02255 0.03410
O22 0.02823 0.02858 -0.04466
O23 0.02976 -0.01767 -0.04904
O24 -0.02823 -0.02858 0.04466
O25 0.06490 0.53696 -0.15249
O26 -0.06490 0.53696 0.15249
O27 -0.06641 -0.45057 0.16239
O28 0.06641 -0.45057 -0.16239
O29 0.02733 0.03910 -0.05867
O30 -0.02733 0.03910 0.05867
O31 -0.03473 -0.04883 0.06653
O32 0.03473 -0.04883 -0.06653
O33 -0.02976 0.01767 0.04904
O34 0.02976 0.01767 -0.04904
O35 0.03111 -0.02255 -0.03410
O36 -0.03111 -0.02255 0.03410
K1 0.00000 -0.01480 0.00000
K2 0.00000 -0.01263 0.00000
K3 0.00000 0.01263 0.00000
K4 0.00000 0.01480 0.00000
V1 -0.09207 -0.32732 0.16794
V2 0.00761 -0.38122 -0.18971
V3 0.06825 0.40688 -0.17262
V4 -0.00761 0.38122 0.18971
V5 -0.00761 -0.38122 0.18971
V6 0.09207 -0.32732 -0.16794
V7 0.00761 0.38122 -0.18971
V8 -0.06825 0.40688 0.17262
V9 -0.06825 -0.40688 0.17262
V10 0.06825 -0.40688 -0.17262
V11 0.09207 0.32732 -0.16794
V12 -0.09207 0.32732 0.16794
Rb1 -0.00016 -0.00813 0.00325
Rb2 0.00016 0.00813 -0.00325
Rb3 -0.00016 0.00813 0.00325
Rb4 0.00016 -0.00813 -0.00325
Ag1 -0.00248 0.01956 -0.00027
Ag2 0.00248 -0.01956 0.00027
Ag3 0.00248 0.01956 0.00027
Ag4 -0.00248 -0.01956 -0.00027

strain yy -1%
stress -0.8085 -2.5434 -0.8967 0.0000 0.0685 0.0000
ε∞ 3.593264 3.720832 3.912148 0.000000 -0.052817 0.000000
O1 -0.06852 -0.47566 0.16980
O2 0.00518 -0.54059 -0.16576
O3 0.06394 0.56755 -0.16071
O4 -0.00518 0.54059 0.16576
O5 -0.05295 -0.03933 0.07306
O6 0.03462 -0.05028 -0.07267
O7 0.05295 0.03933 -0.07306
O8 -0.03243 0.04312 0.06538
O9 0.02191 -0.03634 -0.03993
O10 -0.02567 -0.02941 0.03618
O11 -0.02191 0.03634 0.03993
O12 0.02800 0.02343 -0.04950
O13 -0.00518 -0.54059 0.16576
O14 0.06852 -0.47566 -0.16980
O15 0.00518 0.54059 -0.16576
O16 -0.06394 0.56755 0.16071
O17 -0.03462 -0.05028 0.07267
O18 0.05295 -0.03933 -0.07306
O19 0.03243 0.04312 -0.06538
O20 -0.05295 0.03933 0.07306
O21 0.02567 -0.02941 -0.03618
O22 -0.02191 -0.03634 0.03993
O23 -0.02800 0.02343 0.04950
O24 0.02191 0.03634 -0.03993
O25 -0.06394 -0.56755 0.16071
O26 0.06394 -0.56755 -0.16071
O27 0.06852 0.47566 -0.16980
O28 -0.06852 0.47566 0.16980
O29 -0.03243 -0.04312 0.06538
O30 0.03243 -0.04312 -0.06538
O31 0.03462 0.05028 -0.07267
O32 -0.03462 0.05028 0.07267
O33 0.02800 -0.02343 -0.04950
O34 -0.02800 -0.02343 0.04950
O35 -0.02567 0.02941 0.03618
O36 0.02567 0.02941 -0.03618
K1 0.00000 0.01390 0.00000
K2 0.00000 0.01426 0.00000
K3 0.00000 -0.01426 0.00000
K4 0.00000 -0.01390 0.00000
V1 0.10412 0.35202 -0.18631
V2 -0.01077 0.41652 0.20242
V3 -0.07663 -0.44898 0.18999
V4 0.01077 -0.41652 -0.20242
V5 0.01077 0.41652 -0.20242
V6 -0.10412 0.35202 0.18631
V7 -0.01077 -0.41652 0.20242
V8 0.07663 -0.44898 -0.18999
V9 0.07663 0.44898 -0.18999
V10 -0.07663 0.44898 0.18999
V11 -0.10412 -0.35202 0.18631
V12 0.10412 -0.35202 -0.18631
Rb1 0.00251 0.01260 -0.00231
Rb2 -0.00251 -0.01260 0.00231
Rb3 0.00251 -0.01260 -0.00231
Rb4 -0.00251 0.01260 0.00231
Ag1 0.00488 -0.01787 -0.00063
Ag2 -0.00488 0.01787 0.00063
Ag3 -0.00488 -0.01787 0.00063
Ag4 0.00488 0.01787 -0.00063

strain zz +1%
stress 0.9892 0.8399 1.9405 0.0000 -0.3264 0.0000
ε∞ 3.578538 3.715018 3.897189 0.000000 -0.036930 0.000000
O1 0.00674 0.12655 -0.07990
O2 0.00636 0.12216 0.05441
O3 -0.01312 -0.11986 0.05677
O4 -0.00636 -0.12216 -0.05441
O5 0.00708 0.04475 -0.10298
O6 -0.01145 0.05482 0.12173
O7 -0.00708 -0.04475 0.10298
O8 -0.00203 -0.04137 -0.08844
O9 -0.23623 0.01786 0.36855
O10 0.21235 -0.01412 -0.30829
O11 0.23623 -0.01786 -0.36855
O12 -0.22381 0.00739 0.27134
O13 -0.00636 0.12216 -0.05441
O14 -0.00674 0.12655 0.07990
O15 0.00636 -0.12216 0.05441
O16 0.01312 -0.11986 -0.05677
O17 0.01145 0.05482 -0.12173
O18 -0.00708 0.04475 0.10298
O19 0.00203 -0.04137 0.08844
O20 0.00708 -0.04475 -0.10298
O21 -0.21235 -0.01412 0.30829
O22 0.23623 0.01786 -0.36855
O23 0.22381 0.00739 -0.27134
O24 -0.23623 -0.01786 0.36855
O25 0.01312 0.11986 -0.05677
O26 -0.01312 0.11986 0.05677
O27 -0.00674 -0.12655 0.07990
O28 0.00674 -0.12655 -0.07990
O29 -0.00203 0.04137 -0.08844
O30 0.00203 0.04137 0.08844
O31 -0.01145 -0.05482 0.12173
O32 0.01145 -0.05482 -0.12173
O33 -0.22381 -0.00739 0.27134
O34 0.22381 -0.00739 -0.27134
O35 0.21235 0.01412 -0.30829
O36 -0.21235 0.01412 0.30829
K1 0.00000 0.00456 0.00000
K2 0.00000 0.01422 0.00000
K3 0.00000 -0.01422 0.00000
K4 0.00000 -0.00456 0.00000
V1 0.22018 -0.03116 -0.19381
V2 -0.21243 0.02889 0.14082
V3 -0.21380 -0.03246 0.12766
V4 0.21243 -0.02889 -0.14082
V5 0.21243 0.02889 -0.14082
V6 -0.22018 -0.03116 0.19381
V7 -0.21243 -0.02889 0.14082
V8 0.21380 -0.03246 -0.12766
V9 0.21380 0.03246 -0.12766
V10 -0.21380 0.03246 0.12766
V11 -0.22018 0.03116 0.19381
V12 0.22018 0.03116 -0.19381
Rb1 0.00549 0.01007 0.00667
Rb2 -0.00549 -0.01007 -0.00667
Rb3 0.00549 -0.01007 0.00667
Rb4 -0.00549 0.01007 -0.00667
Ag1 0.00257 -0.02106 0.00171
Ag2 -0.00257 0.02106 -0.00171
Ag3 -0.00257 -0.02106 -0.00171
Ag4 0.00257 0.02106 0.00171

strain zz -1%
stress -1.0540 -0.8811 -2.0657 0.0000 0.3449 0.0000
ε∞ 3.581416 3.745227 3.893576 0.000000 -0.040417 0.000000
O1 -0.00273 -0.12436 0.07206
O2 -0.00509 -0.11594 -0.04565
O3 0.00636 0.11367 -0.04885
O4 0.00509 0.11594 0.04565
O5 -0.01068 -0.04845 0.11232
O6 0.00850 -0.06069 -0.13457
O7 0.01068 0.04845 -0.11232
O8 -0.00026 0.04905 0.09891
O9 0.24918 -0.02693 -0.37961
O10 -0.22435 0.01030 0.32321
O11 -0.24918 0.02693 0.37961
O12 0.23840 -0.00235 -0.28024
O13 0.00509 -0.11594 0.04565
O14 0.00273 -0.12436 -0.07206
O15 -0.00509 0.11594 -0.04565
O16 -0.00636 0.11367 0.04885
O17 -0.00850 -0.06069 0.13457
O18 0.01068 -0.04845 -0.11232
O19 0.00026 0.04905 -0.09891
O20 -0.01068 0.04845 0.11232
O21 0.22435 0.01030 -0.32321
O22 -0.24918 -0.02693 0.37961
O23 -0.23840 -0.00235 0.28024
O24 0.24918 0.02693 -0.37961
O25 -0.00636 -0.11367 0.04885
O26 0.00636 -0.11367 -0.04885
O27 0.00273 0.12436 -0.07206
O28 -0.00273 0.12436 0.07206
O29 -0.00026 -0.04905 0.09891
O30 0.00026 -0.04905 -0.09891
O31 0.00850 0.06069 -0.13457
O32 -0.00850 0.06069 0.13457
O33 0.23840 0.00235 -0.28024
O34 -0.23840 0.00235 0.28024
O35 -0.22435 -0.01030 0.32321
O36 0.22435 -0.01030 -0.32321
K1 0.00000 -0.00796 0.00000
K2 0.00000 -0.01356 0.00000
K3 0.00000 0.01356 0.00000
K4 0.00000 0.00796 0.00000
V1 -0.23628 0.02507 0.20392
V2 0.22857 -0.03697 -0.15308
V3 0.22933 0.03474 -0.13012
V4 -0.22857 0.03697 0.15308
V5 -0.22857 -0.03697 0.15308
V6 0.23628 0.02507 -0.20392
V7 0.22857 0.03697 -0.15308
V8 -0.22933 0.03474 0.13012
V9 -0.22933 -0.03474 0.13012
V10 0.22933 -0.03474 -0.13012
V11 0.23628 -0.02507 -0.20392
V12 -0.23628 -0.02507 0.20392
Rb1 -0.00368 -0.00837 -0.00558
Rb2 0.00368 0.00837 0.00558
Rb3 -0.00368 0.00837 -0.00558
Rb4 0.00368 -0.00837 0.00558
Ag1 -0.00121 0.02190 -0.00249
Ag2 0.00121 -0.02190 0.00249
Ag3 0.00121 0.02190 0.00249
Ag4 -0.00121 -0.02190 -0.00249

strain yz +2%
stress -0.0203 -0.0440 -0.0238 1.3663 -0.0074 0.0727
ε∞ 3.580547 3.730399 3.895280 0.011159 -0.038280 0.004905
O1 -0.06747 -0.33019 0.19040
O2 -0.01798 0.30747 0.17045
O3 0.04362 0.29136 -0.14918
O4 0.01798 -0.30747 -0.17045
O5 -0.00984 -0.14358 0.15803
O6 0.00216 0.14387 0.14482
O7 0.00984 0.14358 -0.15803
O8 -0.01572 -0.12181 -0.12554
O9 -0.06045 0.02773 0.04975
O10 0.01941 -0.03731 -0.04664
O11 0.06045 -0.02773 -0.04975
O12 0.00548 0.04186 0.01760
O13 -0.02114 -0.31828 0.16730
O14 -0.06565 0.31231 0.19028
O15 0.02114 0.31828 -0.16730
O16 0.04720 -0.28350 -0.15337
O17 0.00703 -0.15346 0.16420
O18 -0.00789 0.13419 0.13979
O19 -0.01576 0.13271 -0.14238
O20 0.00789 -0.13419 -0.13979
O21 0.01574 0.03413 -0.04855
O22 -0.05506 -0.03219 0.04340
O23 0.00669 -0.03896 0.01771
O24 0.05506 0.03219 -0.04340
O25 -0.04362 -0.29136 0.14918
O26 -0.04720 0.28350 0.15337
O27 0.06747 0.33019 -0.19040
O28 0.06565 -0.31231 -0.19028
O29 0.01576 -0.13271 0.14238
O30 0.01572 0.12181 0.12554
O31 -0.00703 0.15346 -0.16420
O32 -0.00216 -0.14387 -0.14482
O33 -0.00669 0.03896 -0.01771
O34 -0.00548 -0.04186 -0.01760
O35 -0.01574 -0.03413 0.04855
O36 -0.01941 0.03731 0.04664
K1 -0.00228 -0.00258 0.04858
K2 0.00526 0.00221 -0.01368
K3 -0.00526 -0.00221 0.01368
K4 0.00228 0.00258 -0.04858
V1 0.35609 0.40855 -0.00328
V2 0.21149 -0.44887 0.14451
V3 -0.27231 -0.41612 -0.10284
V4 -0.21149 0.44887 -0.14451
V5 0.21035 0.45123 0.12743
V6 0.35069 -0.40525 0.02197
V7 -0.21035 -0.45123 -0.12743
V8 -0.27141 0.41060 -0.12418
V9 0.27231 0.41612 0.10284
V10 0.27141 -0.41060 0.12418
V11 -0.35609 -0.40855 0.00328
V12 -0.35069 0.40525 -0.02197
Rb1 -0.01560 0.00572 0.05284
Rb2 0.01560 -0.00572 -0.05284
Rb3 0.01757 0.00589 -0.05189
Rb4 -0.01757 -0.00589 0.05189
Ag1 -0.01501 0.00080 0.01922
Ag2 0.01501 -0.00080 -0.01922
Ag3 -0.01640 -0.00336 0.01962
Ag4 0.01640 0.00336 -0.01962

strain yz -2%
stress -0.0203 -0.0440 -0.0238 -1.3663 -0.0074 -0.0727
ε∞ 3.580547 3.730399 3.895280 -0.011159 -0.038280 -0.004905
O1 0.06565 0.31231 -0.19028
O2 0.02114 -0.31828 -0.16730
O3 -0.04720 -0.28350 0.15337
O4 -0.02114 0.31828 0.16730
O5 0.00789 0.13419 -0.13979
O6 -0.00703 -0.15346 -0.16420
O7 -0.00789 -0.13419 0.13979
O8 0.01576 0.13271 0.14238
O9 0.05506 -0.03219 -0.04340
O10 -0.01574 0.03413 0.04855
O11 -0.05506 0.03219 0.04340
O12 -0.00669 -0.03896 -0.01771
O13 0.01798 0.30747 -0.17045
O14 0.06747 -0.33019 -0.19040
O15 -0.01798 -0.30747 0.17045
O16 -0.04362 0.29136 0.14918
O17 -0.00216 0.14387 -0.14482
O18 0.00984 -0.14358 -0.15803
O19 0.01572 -0.12181 0.12554
O20 -0.00984 0.14358 0.15803
O21 -0.01941 -0.03731 0.04664
O22 0.06045 0.02773 -0.04975
O23 -0.00548 0.04186 -0.01760
O24 -0.06045 -0.02773 0.04975
O25 0.04720 0.28350 -0.15337
O26 0.04362 -0.29136 -0.14918
O27 -0.06565 -0.31231 0.19028
O28 -0.06747 0.33019 0.19040
O29 -0.01572 0.12181 -0.12554
O30 -0.01576 -0.13271 -0.14238
O31 0.00216 -0.14387 0.14482
O32 0.00703 0.15346 0.16420
O33 0.00548 -0.04186 0.01760
O34 0.00669 0.03896 0.01771
O35 0.01941 0.03731 -0.04664
O36 0.01574 -0.03413 -0.04855
K1 0.00228 -0.00258 -0.04858
K2 -0.00526 0.00221 0.01368
K3 0.00526 -0.00221 -0.01368
K4 -0.00228 0.00258 0.04858
V1 -0.35069 -0.40525 -0.02197
V2 -0.21035 0.45123 -0.12743
V3 0.27141 0.41060 0.12418
V4 0.21035 -0.45123 0.12743
V5 -0.21149 -0.44887 -0.14451
V6 -0.35609 0.40855 0.00328
V7 0.21149 0.44887 0.14451
V8 0.27231 -0.41612 0.10284
V9 -0.27141 -0.41060 -0.12418
V10 -0.27231 0.41612 -0.10284
V11 0.35069 0.40525 0.02197
V12 0.35609 -0.40855 -0.00328
Rb1 0.01757 -0.00589 -0.05189
Rb2 -0.01757 0.00589 0.05189
Rb3 -0.01560 -0.00572 0.05284
Rb4 0.01560 0.00572 -0.05284
Ag1 0.01640 -0.00336 -0.01962
Ag2 -0.01640 0.00336 0.01962
Ag3 0.01501 0.00080 -0.01922
Ag4 -0.01501 -0.00080 0.01922

strain xz +2%
stress -0.2368 -0.1451 -0.7284 0.0000 1.7282 0.0000
ε∞ 3.566974 3.718505 3.861515 0.000000 -0.016773 0.000000
O1 -0.01645 -0.11493 0.03222
O2 -0.00003 -0.07771 -0.00395
O3 0.00147 0.09539 -0.01500
O4 0.00003 0.07771 0.00395
O5 0.04877 0.01994 -0.05929
O6 -0.06698 0.02964 0.06367
O7 -0.04877 -0.01994 0.05929
O8 0.04876 -0.03314 -0.08858
O9 0.33611 -0.04917 -0.46022
O10 -0.35142 0.01501 0.45358
O11 -0.33611 0.04917 0.46022
O12 0.40673 0.00681 -0.50141
O13 0.00003 -0.07771 0.00395
O14 0.01645 -0.11493 -0.03222
O15 -0.00003 0.07771 -0.00395
O16 -0.00147 0.09539 0.01500
O17 0.06698 0.02964 -0.06367
O18 -0.04877 0.01994 0.05929
O19 -0.04876 -0.03314 0.08858
O20 0.04877 -0.01994 -0.05929
O21 0.35142 0.01501 -0.45358
O22 -0.33611 -0.04917 0.46022
O23 -0.40673 0.00681 0.50141
O24 0.33611 0.04917 -0.46022
O25 -0.00147 -0.09539 0.01500
O26 0.00147 -0.09539 -0.01500
O27 0.01645 0.11493 -0.03222
O28 -0.01645 0.11493 0.03222
O29 0.04876 0.03314 -0.08858
O30 -0.04876 0.03314 0.08858
O31 -0.06698 -0.02964 0.06367
O32 0.06698 -0.02964 -0.06367
O33 0.40673 -0.00681 -0.50141
O34 -0.40673 -0.00681 0.50141
O35 -0.35142 -0.01501 0.45358
O36 0.35142 -0.01501 -0.45358
K1 0.00000 0.03233 0.00000
K2 0.00000 -0.02267 0.00000
K3 0.00000 0.02267 0.00000
K4 0.00000 -0.03233 0.00000
V1 -0.34836 0.35716 0.52957
V2 0.44763 0.22779 -0.53366
V3 0.47321 -0.27905 -0.54755
V4 -0.44763 -0.22779 0.53366
V5 -0.44763 0.22779 0.53366
V6 0.34836 0.35716 -0.52957
V7 0.44763 -0.22779 -0.53366
V8 -0.47321 -0.27905 0.54755
V9 -0.47321 0.27905 0.54755
V10 0.47321 0.27905 -0.54755
V11 0.34836 -0.35716 -0.52957
V12 -0.34836 -0.35716 0.52957
Rb1 -0.00055 0.02345 0.00472
Rb2 0.00055 -0.02345 -0.00472
Rb3 -0.00055 -0.02345 0.00472
Rb4 0.00055 0.02345 -0.00472
Ag1 -0.00775 0.03218 0.00563
Ag2 0.00775 -0.03218 -0.00563
Ag3 0.00775 0.03218 -0.00563
Ag4 -0.00775 -0.03218 0.00563

strain xz -2%
stress 0.1614 0.1006 0.6159 0.0000 -1.6774 0.0000
ε∞ 3.594247 3.742873 3.931208 0.000000 -0.060673 0.000000
O1 0.02293 0.11779 -0.04014
O2 -0.00186 0.08499 0.01208
O3 -0.01036 -0.10112 0.02206
O4 0.00186 -0.08499 -0.01208
O5 -0.05782 -0.01945 0.06613
O6 0.07078 -0.03199 -0.07369
O7 0.05782 0.01945 -0.06613
O8 -0.05647 0.03932 0.09948
O9 -0.31627 0.03784 0.42637
O10 0.32630 -0.01907 -0.41261
O11 0.31627 -0.03784 -0.42637
O12 -0.37500 -0.00093 0.46372
O13 0.00186 0.08499 -0.01208
O14 -0.02293 0.11779 0.04014
O15 -0.00186 -0.08499 0.01208
O16 0.01036 -0.10112 -0.02206
O17 -0.07078 -0.03199 0.07369
O18 0.05782 -0.01945 -0.06613
O19 0.05647 0.03932 -0.09948
O20 -0.05782 0.01945 0.06613
O21 -0.32630 -0.01907 0.41261
O22 0.31627 0.03784 -0.42637
O23 0.37500 -0.00093 -0.46372
O24 -0.31627 -0.03784 0.42637
O25 0.01036 0.10112 -0.02206
O26 -0.01036 0.10112 0.02206
O27 -0.02293 -0.11779 0.04014
O28 0.02293 -0.11779 -0.04014
O29 -0.05647 -0.03932 0.09948
O30 0.05647 -0.03932 -0.09948
O31 0.07078 0.03199 -0.07369
O32 -0.07078 0.03199 0.07369
O33 -0.37500 0.00093 0.46372
O34 0.37500 0.00093 -0.46372
O35 0.32630 0.01907 -0.41261
O36 -0.32630 0.01907 0.41261
K1 0.00000 -0.03348 0.00000
K2 0.00000 0.02350 0.00000
K3 0.00000 -0.02350 0.00000
K4 0.00000 0.03348 0.00000
V1 0.32828 -0.36804 -0.50304
V2 -0.42581 -0.24039 0.49649
V3 -0.44650 0.28541 0.51601
V4 0.42581 0.24039 -0.49649
V5 0.42581 -0.24039 -0.49649
V6 -0.32828 -0.36804 0.50304
V7 -0.42581 0.24039 0.49649
V8 0.44650 0.28541 -0.51601
V9 0.44650 -0.28541 -0.51601
V10 -0.44650 -0.28541 0.51601
V11 -0.32828 0.36804 0.50304
V12 0.32828 0.36804 -0.50304
Rb1 0.00254 -0.01925 -0.00369
Rb2 -0.00254 0.01925 0.00369
Rb3 0.00254 0.01925 -0.00369
Rb4 -0.00254 -0.01925 0.00369
Ag1 0.00870 -0.03210 -0.00629
Ag2 -0.00870 0.03210 0.00629
Ag3 -0.00870 -0.03210 0.00629
Ag4 0.00870 0.03210 -0.00629

strain xy +2%
stress -0.0313 -0.0245 -0.0275 0.0726 -0.0082 1.2079
ε∞ 3.580595 3.730991 3.896358 0.014016 -0.038622 -0.000568
O1 0.08088 0.15804 -0.07864
O2 0.04966 -0.03561 -0.02518
O3 -0.07995 -0.12388 0.05293
O4 -0.04966 0.03561 0.02518
O5 -0.15724 0.06230 0.03302
O6 -0.10152 -0.02004 0.04848
O7 0.15724 -0.06230 -0.03302
O8 0.09281 0.01927 -0.04902
O9 0.01762 -0.00656 -0.06158
O10 -0.03234 0.02439 0.00643
O11 -0.01762 0.00656 0.06158
O12 0.02583 -0.02726 -0.00531
O13 0.05251 0.04649 -0.03258
O14 0.07254 -0.15596 -0.07239
O15 -0.05251 -0.04649 0.03258
O16 -0.06884 0.11539 0.04633
O17 -0.11204 0.02271 0.05211
O18 -0.13339 -0.05279 0.03237
O19 0.11010 -0.01882 -0.05473
O20 0.13339 0.05279 -0.03237
O21 -0.03997 -0.02860 0.00722
O22 0.02764 0.00153 -0.07050
O23 0.02958 0.03086 -0.00577
O24 -0.02764 -0.00153 0.07050
O25 0.07995 0.12388 -0.05293
O26 0.06884 -0.11539 -0.04633
O27 -0.08088 -0.15804 0.07864
O28 -0.07254 0.15596 0.07239
O29 -0.11010 0.01882 0.05473
O30 -0.09281 -0.01927 0.04902
O31 0.11204 -0.02271 -0.05211
O32 0.10152 0.02004 -0.04848
O33 -0.02958 -0.03086 0.00577
O34 -0.02583 0.02726 0.00531
O35 0.03997 0.02860 -0.00722
O36 0.03234 -0.02439 -0.00643
K1 -0.02069 0.00092 -0.00793
K2 0.01828 -0.00025 -0.00324
K3 -0.01828 0.00025 0.00324
K4 0.02069 -0.00092 0.00793
V1 0.27584 -0.18816 0.35266
V2 0.29152 0.00995 0.19158
V3 -0.28022 0.15488 -0.25423
V4 -0.29152 -0.00995 -0.19158
V5 0.30414 -0.02329 0.19804
V6 0.25676 0.16989 0.35637
V7 -0.30414 0.02329 -0.19804
V8 -0.26426 -0.14914 -0.25459
V9 0.28022 -0.15488 0.25423
V10 0.26426 0.14914 0.25459
V11 -0.27584 0.18816 -0.35266
V12 -0.25676 -0.16989 -0.35637
Rb1 0.00039 -0.00129 -0.01091
Rb2 -0.00039 0.00129 0.01091
Rb3 0.00090 -0.00693 0.01222
Rb4 -0.00090 0.00693 -0.01222
Ag1 0.00016 -0.00018 -0.00107
Ag2 -0.00016 0.00018 0.00107
Ag3 -0.00076 0.00080 -0.00130
Ag4 0.00076 -0.00080 0.00130

strain xy -2%
stress -0.0313 -0.0245 -0.0275 -0.0726 -0.0082 -1.2079
ε∞ 3.580595 3.730991 3.896358 -0.014016 -0.038622 0.000568
O1 -0.07254 -0.15596 0.07239
O2 -0.05251 0.04649 0.03258
O3 0.06884 0.11539 -0.04633
O4 0.05251 -0.04649 -0.03258
O5 0.13339 -0.05279 -0.03237
O6 0.11204 0.02271 -0.05211
O7 -0.13339 0.05279 0.03237
O8 -0.11010 -0.01882 0.05473
O9 -0.02764 0.00153 0.07050
O10 0.03997 -0.02860 -0.00722
O11 0.02764 -0.00153 -0.07050
O12 -0.02958 0.03086 0.00577
O13 -0.04966 -0.03561 0.02518
O14 -0.08088 0.15804 0.07864
O15 0.04966 0.03561 -0.02518
O16 0.07995 -0.12388 -0.05293
O17 0.10152 -0.02004 -0.04848
O18 0.15724 0.06230 -0.03302
O19 -0.09281 0.01927 0.04902
O20 -0.15724 -0.06230 0.03302
O21 0.03234 0.02439 -0.00643
O22 -0.01762 -0.00656 0.06158
O23 -0.02583 -0.02726 0.00531
O24 0.01762 0.00656 -0.06158
O25 -0.06884 -0.11539 0.04633
O26 -0.07995 0.12388 0.05293
O27 0.07254 0.15596 -0.07239
O28 0.08088 -0.15804 -0.07864
O29 0.09281 -0.01927 -0.04902
O30 0.11010 0.01882 -0.05473
O31 -0.10152 0.02004 0.04848
O32 -0.11204 -0.02271 0.05211
O33 0.02583 0.02726 -0.00531
O34 0.02958 -0.03086 -0.00577
O35 -0.03234 -0.02439 0.00643
O36 -0.03997 0.02860 0.00722
K1 0.02069 0.00092 0.00793
K2 -0.01828 -0.00026 0.00324
K3 0.01828 0.00026 -0.00324
K4 -0.02069 -0.00092 -0.00793
V1 -0.25676 0.16989 -0.35637
V2 -0.30414 -0.02329 -0.19804
V3 0.26426 -0.14914 0.25459
V4 0.30414 0.02329 0.19804
V5 -0.29152 0.00995 -0.19158
V6 -0.27584 -0.18816 -0.35266
V7 0.29152 -0.00995 0.19158
V8 0.28022 0.15488 0.25423
V9 -0.26426 0.14914 -0.25459
V10 -0.28022 -0.15488 -0.25423
V11 0.25676 -0.16989 0.35637
V12 0.27584 0.18816 0.35266
Rb1 0.00090 0.00693 0.01222
Rb2 -0.00090 -0.00693 -0.01222
Rb3 0.00039 0.00129 -0.01091
Rb4 -0.00039 -0.00129 0.01091
Ag1 0.00075 0.00080 0.00130
Ag2 -0.00075 -0.00080 -0.00130
Ag3 -0.00016 -0.00018 0.00107
Ag4 0.00016 0.00018 -0.00107
```

For the strain xx, ε∞ xx has the slope (3.582195 − 3.577660)/0.02 = 0.2268. The slope of the inverse is −ε∞⁻¹ (slope) ε∞⁻¹. Here and for the indices, ε∞ is the unstrained one of the permittivity's run, from a mesh of 2×2×2, whose xx, yy, zz, yz, xz and xy are 3.5891, 3.7409, 3.9010, 0.0000, -0.0399, 0.0000. With the light's pairs xx, yy, zz, yz, xz and xy as rows and the strains as columns, and averaged over the symmetry, p with the atoms held is:

```
-0.019   0.099   0.011   0.000   0.051   0.000
 0.201  -0.067   0.108   0.000   0.044   0.000
 0.105   0.108  -0.012   0.000   0.113   0.000
 0.000   0.000   0.000  -0.038   0.000  -0.048
-0.042  -0.099  -0.012   0.000  -0.077   0.000
 0.000   0.000   0.000  -0.019   0.000   0.002
```

The strain's forces shift the atoms by the inverse of the force constants times those forces, and the Raman tensors turn the shifts into a further change of ε∞, 4π/V times their product. That adds:

```
 0.159   0.191   0.160   0.000  -0.111   0.000
 0.214   0.438   0.211   0.000  -0.098   0.000
 0.107   0.200   0.390   0.000  -0.183   0.000
 0.000   0.000   0.000   0.074   0.000  -0.016
-0.066  -0.024  -0.035   0.000   0.064   0.000
 0.000   0.000   0.000  -0.043   0.000   0.077
```

So the whole tensor is:

```
 0.140   0.290   0.171   0.000  -0.060   0.000
 0.415   0.371   0.319   0.000  -0.055   0.000
 0.212   0.308   0.378   0.000  -0.070   0.000
 0.000   0.000   0.000   0.036   0.000  -0.064
-0.108  -0.122  -0.048   0.000  -0.013   0.000
 0.000   0.000   0.000  -0.062   0.000   0.078
```

The strain xx was repeated from a mesh of 3×3×3, which returned these values of ε∞ for its two senses:

```
3.588533 3.709721 3.881717 0.000000 -0.033248 0.000000
3.584583 3.766759 3.914078 0.000000 -0.045258 0.000000
```

Its largest entry is p₂₁ = 0.415. The entries with the atoms held miss the crystal's symmetry by up to 0.0000, the tests of the frequencies move the ions' part by up to 0.0035, and the Raman tensors' error by up to 0.0089. That repeat moves its column by up to 0.0029. In quadrature, and rounded up, that is ±0.011. The cutoff and the size of the strains weren't tested.

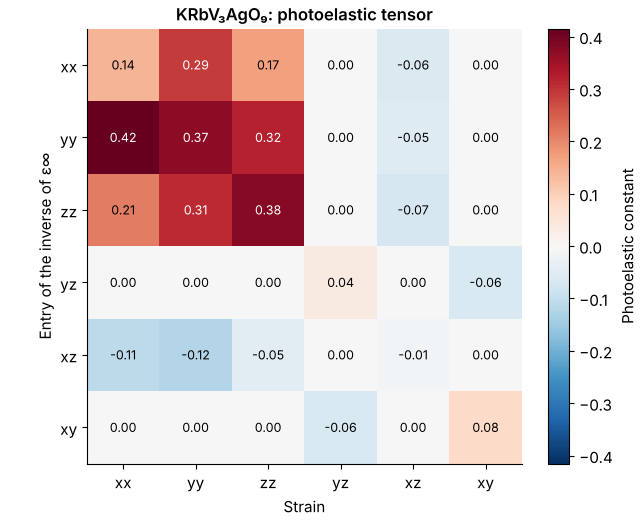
The photoelastic constants of ordering F1-1 (C2/c), with the atoms free: the change of each entry of the inverse of ε∞ for each strain.

The same stresses and forces give the elastic constants in GPa, with the atoms free:

```
62.8  36.2  42.3   0.0   1.9   0.0
36.2  58.3  30.7   0.0  -9.9   0.0
42.3  30.7  74.2   0.0  12.4   0.0
 0.0   0.0   0.0  15.3   0.0  -5.1
 1.9  -9.9  12.4   0.0  26.2   0.0
 0.0   0.0   0.0  -5.1   0.0  22.2
```

Their inverse gives the strains for a pressure of 1 GPa as -0.6077, -1.0702, -0.5415, 0.0000, -0.1039, 0.0000%. Through p, ε∞ then changes by 0.06274, 0.11424 and 0.10051 along x, y and z, and over 2n that is 0.01656, 0.02953 and 0.02545 in the index for each GPa.

Sound bends light in proportion to n⁶p²/ρv³. The density ρ is 3750 kg/m³, and the speed v of a compression along each axis, taken as √(C/ρ) with that axis's own constant, is 4092, 3943 and 4448 m/s. With the light's polarisation as rows and the sound's direction as columns, the figures in 10⁻¹⁵ s³/kg are:

```
 3.54  16.93   4.08
35.14  31.33  16.14
10.35  24.54  25.67
```

That leaves out the coupling to shear waves along an axis of low symmetry.

The error bars are numerical, and rounded up. They leave out the functional's own error, which is usually the larger, and all effects of temperature.

```
Our DFT code, r²SCAN+rVV10, the stress and forces of a strained cell: 60 atoms (C2/c at rest), 3×3×3 k-points, 500 eV, 9 s (median of 12 runs) on one NVIDIA H100 GPU
Our DFT code, r²SCAN, ε∞ of a strained cell: 60 atoms (C2/c at rest), 2×2×2 k-points, 500 eV, 105 s (median of 12 runs) on one NVIDIA H100 GPU
Our DFT code, r²SCAN, ε∞ of a strained cell, from a finer mesh: 60 atoms (C2/c at rest), 3×3×3 k-points, 500 eV, 3.3 min (median of 2 runs) on one NVIDIA H100 GPU
```
